# Thermal conductivity of the lattice: Yb2Os3S8O24, polymorph S10

The DFT runs are in VASP (r²SCAN+rVV10).

The nominal charges in Yb2Os3S8O24 are Yb +2, Os +4, S +4 and O -2.

The phonons here are calculated in the learned interatomic potential that was used for the structure search.

Phonons carry heat in two ways. Each mode travels as a particle until it is scattered, which gives κ = Σ c·v·v·τ/V from its heat capacity c, group velocity v and lifetime τ. Where branches lie closer together than their widths, heat also passes between them like a wave. That second part, the coherence, comes from the terms of the Green–Kubo formula that join two different branches at one wave vector, each weighted by a Lorentzian of their difference in frequency with the sum of their widths. It is negligible in simple crystals, but its share grows with temperature, and it can dominate in large or soft cells. Both need the modes' widths, and so the cubic part of the energy.

## Polymorph S10

The structure (37 atoms in the primitive cell) is at rest in the potential, and its harmonic constants come from a supercell of 3182 atoms.

### How anharmonic it is

Six supercells were drawn at each temperature from the harmonic phonons' own distribution of displacements, with zero-point motion and without modes under 0.3 THz. The measure is the rms of the force that the harmonic constants miss, over the rms of the whole force. The test's supercell is smaller than the phonons', and has harmonic constants of its own. Perturbation theory is taken here to be rough where that passes 0.4.

| T (K) | All atoms | O | S | Yb | Os |
| --- | --- | --- | --- | --- | --- |
| 100 | 0.199 | 0.208 | 0.192 | 0.182 | 0.171 |
| 300 | 0.232 | 0.251 | 0.210 | 0.268 | 0.216 |
| 600 | 0.324 | 0.363 | 0.261 | 0.384 | 0.354 |

### Third-order force constants

Each atom of the primitive cell was moved by ±0.03 Å along each axis, together with each atom within 5.03 Å of it, in a supercell of 148 atoms. That took 52,740 supercells. From the force F on a third atom, Φ = −[F(+,+) − F(+,−) − F(−,+) + F(−,−)]/(4h²), where h is the step. The constants were kept for the 28,753 ordered sets of three atoms, the first in the primitive cell, that all lie within that range of one another. They should not depend on the order of the three, and averaging over the orders changed them by 0.28%. They should also sum to zero over any one atom, since moving the whole crystal costs nothing. The cut-off breaks that rule slightly, and restoring it changed them by 0.97%.

### Widths

A mode decays into two others, or merges with one, at a rate given by the golden rule, and its width is that rate over 2π. The sum runs over a mesh of 125 wave vectors, of which 63 are distinct, with tetrahedra for the conservation of energy. Natural isotopes add a width that doesn't depend on temperature. Widths here are full widths in THz, and a lifetime is τ = 1/(2π × width). These are the optical modes at Γ. The rule fails for a mode that is wider than its frequency, and overstates the isotopes' width in a flat branch. No separate long-range electric term is added to the phonons, so the splitting of longitudinal from transverse optical modes is missing at Γ and rough near it.

| Mode | THz | Width at 100 K | 300 K | 600 K | From isotopes | Lifetime at 300 K (ps) |
| --- | --- | --- | --- | --- | --- | --- |
| 4 | 1.80 | 0.0136 | 0.0503 | 0.1032 | 0.0001 | 3.16 |
| 5 | 2.04 | 0.0236 | 0.0919 | 0.1908 | 0.0000 | 1.73 |
| 6 | 2.23 | 0.0110 | 0.0442 | 0.0928 | 0.0001 | 3.59 |
| 7 | 2.34 | 0.0166 | 0.0628 | 0.1293 | 0.0001 | 2.53 |
| 8 | 2.62 | 0.0343 | 0.1310 | 0.2702 | 0.0001 | 1.21 |
| 9 | 2.68 | 0.0235 | 0.0868 | 0.1783 | 0.0001 | 1.83 |
| 10 | 2.79 | 0.0160 | 0.0608 | 0.1255 | 0.0002 | 2.61 |
| 11 | 2.89 | 0.0475 | 0.1715 | 0.3518 | 0.0002 | 0.927 |
| 12 | 3.08 | 0.0126 | 0.0492 | 0.1028 | 0.0001 | 3.23 |
| 13 | 3.22 | 0.0217 | 0.0778 | 0.1598 | 0.0002 | 2.04 |
| 14 | 3.22 | 0.0244 | 0.0902 | 0.1861 | 0.0001 | 1.76 |
| 15 | 3.48 | 0.0356 | 0.1375 | 0.2839 | 0.0006 | 1.15 |
| 16 | 3.78 | 0.0249 | 0.1000 | 0.2072 | 0.0001 | 1.59 |
| 17 | 3.87 | 0.0545 | 0.1976 | 0.4058 | 0.0002 | 0.805 |
| 18 | 3.94 | 0.0415 | 0.1474 | 0.3015 | 0.0001 | 1.08 |
| 19 | 4.04 | 0.0243 | 0.0906 | 0.1869 | 0.0003 | 1.75 |
| 20 | 4.21 | 0.0431 | 0.1561 | 0.3207 | 0.0004 | 1.02 |
| 21 | 4.38 | 0.0564 | 0.1929 | 0.3929 | 0.0017 | 0.818 |
| 22 | 4.46 | 0.0303 | 0.1295 | 0.2782 | 0.0010 | 1.22 |
| 23 | 4.63 | 0.0368 | 0.1354 | 0.2803 | 0.0015 | 1.16 |
| 24 | 4.71 | 0.0332 | 0.1200 | 0.2463 | 0.0003 | 1.32 |
| 25 | 4.93 | 0.0464 | 0.1523 | 0.3113 | 0.0004 | 1.04 |
| 26 | 5.16 | 0.0616 | 0.1986 | 0.4067 | 0.0011 | 0.797 |
| 27 | 5.21 | 0.0529 | 0.1885 | 0.3916 | 0.0007 | 0.841 |
| 28 | 5.34 | 0.0416 | 0.1322 | 0.2688 | 0.0027 | 1.18 |
| 29 | 5.44 | 0.0794 | 0.2700 | 0.5538 | 0.0000 | 0.589 |
| 30 | 5.66 | 0.0449 | 0.1935 | 0.4234 | 0.0004 | 0.821 |
| 31 | 5.95 | 0.0483 | 0.1512 | 0.3071 | 0.0047 | 1.02 |
| 32 | 6.13 | 0.0834 | 0.2544 | 0.5134 | 0.0004 | 0.625 |
| 33 | 6.30 | 0.0404 | 0.1244 | 0.2517 | 0.0039 | 1.24 |
| 34 | 6.45 | 0.0469 | 0.1461 | 0.2963 | 0.0006 | 1.09 |
| 35 | 6.53 | 0.0611 | 0.1915 | 0.3877 | 0.0010 | 0.827 |
| 36 | 6.79 | 0.0473 | 0.1411 | 0.2852 | 0.0018 | 1.11 |
| 37 | 6.95 | 0.0956 | 0.2676 | 0.5361 | 0.0009 | 0.593 |
| 38 | 7.06 | 0.0597 | 0.1703 | 0.3409 | 0.0015 | 0.926 |
| 39 | 7.16 | 0.0923 | 0.2653 | 0.5344 | 0.0028 | 0.594 |
| 40 | 7.38 | 0.0596 | 0.1733 | 0.3484 | 0.0014 | 0.911 |
| 41 | 7.45 | 0.0618 | 0.2141 | 0.4641 | 0.0009 | 0.740 |
| 42 | 7.83 | 0.0610 | 0.1772 | 0.3615 | 0.0015 | 0.890 |
| 43 | 7.97 | 0.0744 | 0.2114 | 0.4267 | 0.0055 | 0.734 |
| 44 | 8.14 | 0.0501 | 0.1591 | 0.3291 | 0.0157 | 0.911 |
| 45 | 8.23 | 0.0563 | 0.1810 | 0.3760 | 0.0249 | 0.773 |
| 46 | 8.45 | 0.1039 | 0.2831 | 0.5653 | 0.0058 | 0.551 |
| 47 | 8.68 | 0.0851 | 0.2547 | 0.5155 | 0.0001 | 0.625 |
| 48 | 8.99 | 0.1096 | 0.2981 | 0.5974 | 0.0062 | 0.523 |
| 49 | 9.09 | 0.0613 | 0.1860 | 0.3837 | 0.0039 | 0.838 |
| 50 | 9.33 | 0.1098 | 0.3258 | 0.6661 | 0.0003 | 0.488 |
| 51 | 9.44 | 0.0713 | 0.1890 | 0.3809 | 0.0005 | 0.840 |
| 52 | 9.59 | 0.0742 | 0.1903 | 0.3790 | 0.0066 | 0.808 |
| 53 | 9.92 | 0.0538 | 0.1909 | 0.4039 | 0.0038 | 0.818 |
| 54 | 10.19 | 0.0744 | 0.2027 | 0.4056 | 0.0260 | 0.696 |
| 55 | 10.55 | 0.1497 | 0.4814 | 1.0032 | 0.0437 | 0.303 |
| 56 | 10.82 | 0.1117 | 0.5188 | 1.2668 | 0.0000 | 0.307 |
| 57 | 11.91 | 0.1119 | 0.2671 | 0.5276 | 0.0033 | 0.589 |
| 58 | 12.26 | 0.0496 | 0.1287 | 0.2585 | 0.0851 | 0.744 |
| 59 | 12.63 | 0.0587 | 0.1408 | 0.2784 | 0.0154 | 1.02 |
| 60 | 13.01 | 0.0461 | 0.1522 | 0.3210 | 0.0501 | 0.787 |
| 61 | 13.30 | 0.0451 | 0.1028 | 0.2001 | 0.0000 | 1.55 |
| 62 | 13.64 | 0.0785 | 0.2193 | 0.4640 | 0.0000 | 0.726 |
| 63 | 14.41 | 0.1028 | 0.2155 | 0.4160 | 0.0247 | 0.662 |
| 64 | 15.08 | 0.0576 | 0.1751 | 0.3705 | 0.0000 | 0.909 |
| 65 | 15.10 | 0.0551 | 0.1270 | 0.2488 | 0.0110 | 1.15 |
| 66 | 15.22 | 0.0720 | 0.1671 | 0.3299 | 0.0045 | 0.928 |
| 67 | 15.42 | 0.0313 | 0.0739 | 0.1464 | 0.0155 | 1.78 |
| 68 | 15.67 | 0.0627 | 0.1383 | 0.2716 | 0.0000 | 1.15 |
| 69 | 16.25 | 0.4213 | 0.7462 | 1.3758 | 0.2319 | 0.163 |
| 70 | 16.43 | 0.0759 | 0.1408 | 0.2635 | 0.0612 | 0.788 |
| 71 | 17.71 | 0.0569 | 0.1176 | 0.2314 | 0.1953 | 0.509 |
| 72 | 17.98 | 0.0287 | 0.0581 | 0.1127 | 0.0000 | 2.74 |
| 73 | 18.18 | 0.0736 | 0.1448 | 0.2774 | 0.0000 | 1.10 |
| 74 | 18.21 | 0.0882 | 0.1681 | 0.3173 | 0.0861 | 0.626 |
| 75 | 18.45 | 0.0453 | 0.0968 | 0.1947 | 0.0022 | 1.61 |
| 76 | 18.49 | 0.0511 | 0.0949 | 0.1782 | 0.0815 | 0.902 |
| 77 | 18.72 | 0.0597 | 0.1129 | 0.2121 | 0.1342 | 0.644 |
| 78 | 18.75 | 0.0723 | 0.1407 | 0.2666 | 0.0449 | 0.858 |
| 79 | 19.13 | 0.0344 | 0.0745 | 0.1435 | 0.1228 | 0.807 |
| 80 | 19.25 | 0.0421 | 0.0735 | 0.1377 | 0.0670 | 1.13 |
| 81 | 19.44 | 0.0159 | 0.0358 | 0.0721 | 0.1140 | 1.06 |
| 82 | 19.74 | 0.0362 | 0.0759 | 0.1476 | 0.1494 | 0.707 |
| 83 | 19.98 | 0.0431 | 0.0909 | 0.1761 | 0.1330 | 0.711 |
| 84 | 20.33 | 0.0694 | 0.1393 | 0.2677 | 0.0336 | 0.921 |
| 85 | 20.39 | 0.1975 | 0.3461 | 0.6479 | 0.0000 | 0.460 |
| 86 | 20.63 | 0.0814 | 0.1571 | 0.3075 | 0.0000 | 1.01 |
| 87 | 20.82 | 0.0381 | 0.0772 | 0.1513 | 0.1615 | 0.667 |
| 88 | 22.84 | 0.0279 | 0.0599 | 0.1241 | the rule fails | none |
| 89 | 27.63 | 0.0921 | 0.1508 | 0.2704 | 0.1510 | 0.527 |
| 90 | 28.73 | 0.0597 | 0.1688 | 0.3441 | 0.1811 | 0.455 |
| 91 | 29.37 | 0.0957 | 0.1852 | 0.3470 | 0.1422 | 0.486 |
| 92 | 30.63 | 0.0567 | 0.1076 | 0.2006 | 0.2193 | 0.487 |
| 93 | 30.78 | 0.0735 | 0.1811 | 0.3522 | 0.1430 | 0.491 |
| 94 | 30.95 | 0.0405 | 0.1031 | 0.2033 | 0.1630 | 0.598 |
| 95 | 31.45 | 0.0468 | 0.0974 | 0.1853 | 0.0214 | 1.34 |
| 96 | 31.56 | 0.0412 | 0.0987 | 0.1917 | 0.0814 | 0.883 |
| 97 | 32.05 | 0.1929 | 0.2609 | 0.4270 | 0.2854 | 0.291 |
| 98 | 32.39 | 0.0245 | 0.0577 | 0.1152 | 0.0000 | 2.76 |
| 99 | 32.68 | 0.0158 | 0.0482 | 0.0987 | 0.1999 | 0.642 |
| 100 | 32.79 | 0.0615 | 0.1185 | 0.2191 | 0.0526 | 0.930 |
| 101 | 33.74 | 0.0335 | 0.0836 | 0.1657 | 0.2266 | 0.513 |
| 102 | 33.87 | 0.0487 | 0.1056 | 0.1975 | 0.0761 | 0.876 |
| 103 | 33.96 | 0.0953 | 0.1816 | 0.3287 | 0.0419 | 0.712 |
| 104 | 34.16 | 0.0659 | 0.1167 | 0.2081 | 0.0040 | 1.32 |
| 105 | 34.55 | 0.0330 | 0.0778 | 0.1497 | 0.0582 | 1.17 |
| 106 | 34.98 | 0.0373 | 0.0747 | 0.1378 | 0.0366 | 1.43 |
| 107 | 35.30 | 0.0524 | 0.1213 | 0.2326 | 0.0442 | 0.962 |
| 108 | 36.00 | 0.0566 | 0.1264 | 0.2387 | 0.1405 | 0.596 |
| 109 | 36.27 | 0.0632 | 0.1295 | 0.2384 | 0.0000 | 1.23 |
| 110 | 38.14 | 0.1035 | 0.2023 | 0.3651 | 0.0000 | 0.787 |
| 111 | 39.44 | 0.1198 | 0.1827 | 0.3027 | 0.6431 | 0.193 |

Over the whole mesh at 300 K, with the branches numbered by frequency and the means weighted by heat capacity:

| Branch | Mean THz | Heat capacity (kJ/(m³ K)) | Mean speed (km/s) | Mean width (THz) | Particle conductivity (mW/(m K)) |
| --- | --- | --- | --- | --- | --- |
| 1 | 1.04 | 26.7 | 1.286 | 0.0205 | 216.3 |
| 2 | 1.23 | 26.7 | 1.291 | 0.0264 | 232.0 |
| 3 | 1.52 | 26.7 | 1.099 | 0.0360 | 151.5 |
| 4 | 1.73 | 26.8 | 0.693 | 0.0470 | 20.4 |
| 5 | 1.92 | 26.8 | 0.698 | 0.0520 | 17.6 |
| 6 | 2.10 | 26.7 | 0.634 | 0.0561 | 12.8 |
| 7 | 2.27 | 26.7 | 0.611 | 0.0623 | 11.8 |
| 8 | 2.46 | 26.7 | 0.588 | 0.0827 | 8.1 |
| 9 | 2.60 | 26.6 | 0.599 | 0.0861 | 7.3 |
| 10 | 2.75 | 26.6 | 0.452 | 0.0901 | 3.9 |
| 11 | 2.89 | 26.5 | 0.486 | 0.0858 | 5.2 |
| 12 | 3.03 | 26.5 | 0.518 | 0.0929 | 5.0 |
| 13 | 3.18 | 26.4 | 0.420 | 0.0967 | 3.6 |
| 14 | 3.31 | 26.4 | 0.544 | 0.1081 | 4.7 |
| 15 | 3.48 | 26.3 | 0.506 | 0.1235 | 3.9 |
| 16 | 3.66 | 26.2 | 0.490 | 0.1116 | 3.7 |
| 17 | 3.85 | 26.2 | 0.481 | 0.1294 | 3.1 |
| 18 | 4.02 | 26.1 | 0.407 | 0.1433 | 2.0 |
| 19 | 4.12 | 26.0 | 0.307 | 0.1342 | 1.2 |
| 20 | 4.24 | 26.0 | 0.382 | 0.1542 | 1.7 |
| 21 | 4.37 | 25.9 | 0.303 | 0.1415 | 1.1 |
| 22 | 4.46 | 25.9 | 0.294 | 0.1524 | 0.9 |
| 23 | 4.59 | 25.8 | 0.293 | 0.1302 | 1.1 |
| 24 | 4.77 | 25.7 | 0.357 | 0.1449 | 1.6 |
| 25 | 4.95 | 25.6 | 0.379 | 0.1749 | 1.4 |
| 26 | 5.14 | 25.5 | 0.316 | 0.1978 | 0.9 |
| 27 | 5.23 | 25.5 | 0.304 | 0.2000 | 0.8 |
| 28 | 5.34 | 25.4 | 0.313 | 0.1768 | 0.9 |
| 29 | 5.51 | 25.3 | 0.365 | 0.1815 | 1.2 |
| 30 | 5.71 | 25.2 | 0.269 | 0.1752 | 0.7 |
| 31 | 5.93 | 25.1 | 0.146 | 0.1677 | 0.2 |
| 32 | 6.06 | 25.0 | 0.320 | 0.1864 | 0.8 |
| 33 | 6.26 | 24.9 | 0.434 | 0.1421 | 2.1 |
| 34 | 6.36 | 24.8 | 0.396 | 0.1619 | 1.5 |
| 35 | 6.56 | 24.7 | 0.210 | 0.2370 | 0.3 |
| 36 | 6.81 | 24.5 | 0.252 | 0.2359 | 0.4 |
| 37 | 6.92 | 24.4 | 0.268 | 0.2252 | 0.6 |
| 38 | 7.02 | 24.3 | 0.261 | 0.1955 | 0.6 |
| 39 | 7.16 | 24.2 | 0.288 | 0.2126 | 0.8 |
| 40 | 7.39 | 24.1 | 0.322 | 0.1953 | 0.9 |
| 41 | 7.57 | 23.9 | 0.399 | 0.1685 | 1.5 |
| 42 | 7.82 | 23.7 | 0.266 | 0.1774 | 0.6 |
| 43 | 7.99 | 23.6 | 0.144 | 0.2125 | 0.1 |
| 44 | 8.15 | 23.5 | 0.175 | 0.1852 | 0.3 |
| 45 | 8.26 | 23.4 | 0.209 | 0.2047 | 0.3 |
| 46 | 8.47 | 23.2 | 0.176 | 0.2920 | 0.2 |
| 47 | 8.84 | 22.9 | 0.413 | 0.2473 | 1.0 |
| 48 | 9.01 | 22.8 | 0.211 | 0.2483 | 0.2 |
| 49 | 9.11 | 22.7 | 0.247 | 0.2255 | 0.4 |
| 50 | 9.26 | 22.6 | 0.249 | 0.2545 | 0.3 |
| 51 | 9.40 | 22.4 | 0.142 | 0.2284 | 0.1 |
| 52 | 9.58 | 22.3 | 0.147 | 0.2126 | 0.1 |
| 53 | 9.95 | 22.0 | 0.152 | 0.2189 | 0.2 |
| 54 | 10.20 | 21.7 | 0.090 | 0.2486 | 0.0 |
| 55 | 10.56 | 21.4 | 0.108 | 0.4997 | 0.0 |
| 56 | 10.76 | 21.2 | 0.161 | 0.4355 | 0.1 |
| 57 | 11.99 | 20.0 | 0.215 | 0.4587 | 0.2 |
| 58 | 12.25 | 19.8 | 0.033 | 0.1877 | 0.0 |
| 59 | 12.62 | 19.4 | 0.037 | 0.2524 | 0.0 |
| 60 | 13.02 | 19.0 | 0.053 | 0.2417 | 0.0 |
| 61 | 13.40 | 18.7 | 0.362 | 0.2834 | 0.6 |
| 62 | 13.63 | 18.4 | 0.046 | 0.2994 | 0.0 |
| 63 | 14.40 | 17.7 | 0.030 | 0.3756 | 0.0 |
| 64 | 15.02 | 17.1 | 0.089 | 0.1958 | 0.0 |
| 65 | 15.12 | 16.9 | 0.137 | 0.1757 | 0.1 |
| 66 | 15.25 | 16.8 | 0.102 | 0.1835 | 0.1 |
| 67 | 15.39 | 16.7 | 0.086 | 0.1244 | 0.1 |
| 68 | 15.70 | 16.4 | 0.092 | 0.1834 | 0.0 |
| 69 | 16.24 | 15.8 | 0.051 | 0.8157 | 0.0 |
| 70 | 16.38 | 15.7 | 0.128 | 0.4662 | 0.0 |
| 71 | 17.71 | 14.4 | 0.033 | 0.4826 | 0.0 |
| 72 | 18.02 | 14.1 | 0.069 | 0.1617 | 0.0 |
| 73 | 18.20 | 13.9 | 0.084 | 0.2648 | 0.0 |
| 74 | 18.23 | 13.9 | 0.091 | 0.2827 | 0.0 |
| 75 | 18.41 | 13.7 | 0.128 | 0.1694 | 0.1 |
| 76 | 18.50 | 13.6 | 0.094 | 0.1667 | 0.0 |
| 77 | 18.73 | 13.4 | 0.039 | 0.3238 | 0.0 |
| 78 | 18.77 | 13.4 | 0.060 | 0.2352 | 0.0 |
| 79 | 19.14 | 13.0 | 0.031 | 0.4641 | 0.0 |
| 80 | 19.23 | 13.0 | 0.187 | 0.1204 | 0.2 |
| 81 | 19.40 | 12.8 | 0.176 | 0.1385 | 0.2 |
| 82 | 19.73 | 12.5 | 0.091 | 0.1961 | 0.0 |
| 83 | 19.97 | 12.3 | 0.093 | 0.2008 | 0.0 |
| 84 | 20.30 | 12.0 | 0.146 | 0.1994 | 0.1 |
| 85 | 20.48 | 11.8 | 0.148 | 0.3846 | 0.0 |
| 86 | 20.69 | 11.6 | 0.150 | 0.1794 | 0.1 |
| 87 | 20.80 | 11.5 | 0.110 | 0.1817 | 0.1 |
| 88 | 22.82 | 9.9 | 0.100 | the rule fails | 0.0 |
| 89 | 27.71 | 6.5 | 0.310 | 0.3394 | 0.1 |
| 90 | 28.70 | 5.9 | 0.108 | 0.6914 | 0.0 |
| 91 | 29.40 | 5.5 | 0.139 | 0.4755 | 0.0 |
| 92 | 30.66 | 4.9 | 0.126 | 0.4052 | 0.0 |
| 93 | 30.79 | 4.8 | 0.151 | 0.3010 | 0.0 |
| 94 | 30.95 | 4.7 | 0.173 | 0.2478 | 0.0 |
| 95 | 31.40 | 4.5 | 0.144 | 0.2350 | 0.0 |
| 96 | 31.59 | 4.5 | 0.196 | 0.1788 | 0.1 |
| 97 | 32.04 | 4.3 | 0.102 | 0.4507 | 0.0 |
| 98 | 32.44 | 4.1 | 0.099 | 0.3523 | 0.0 |
| 99 | 32.69 | 4.0 | 0.112 | 0.3338 | 0.0 |
| 100 | 32.76 | 4.0 | 0.134 | 0.4177 | 0.0 |
| 101 | 33.73 | 3.6 | 0.257 | 0.2315 | 0.1 |
| 102 | 33.91 | 3.5 | 0.278 | 0.3321 | 0.1 |
| 103 | 34.06 | 3.5 | 0.352 | 0.2368 | 0.1 |
| 104 | 34.31 | 3.4 | 0.533 | 0.1893 | 0.3 |
| 105 | 34.63 | 3.3 | 0.462 | 0.1577 | 0.3 |
| 106 | 34.89 | 3.2 | 0.405 | 0.2078 | 0.2 |
| 107 | 35.25 | 3.1 | 0.554 | 0.1741 | 0.4 |
| 108 | 36.02 | 2.8 | 0.350 | 0.2415 | 0.1 |
| 109 | 36.90 | 2.6 | 0.911 | 0.1986 | 0.9 |
| 110 | 37.94 | 2.3 | 0.361 | 0.2950 | 0.1 |
| 111 | 39.49 | 2.0 | 0.190 | 0.7974 | 0.0 |

The heat capacity comes to 1.96 MJ/(m³ K), and the last column to 0.745 W/(m K). The mean mode moves at 0.32 km/s and has a width of 0.21 THz, against a mean spacing between branches of 39.57/111 = 0.36 THz. Weighted by the particle conductivity, the median speed is 1.97 km/s, the median lifetime 10.0 ps and the median mean free path 25 nm.

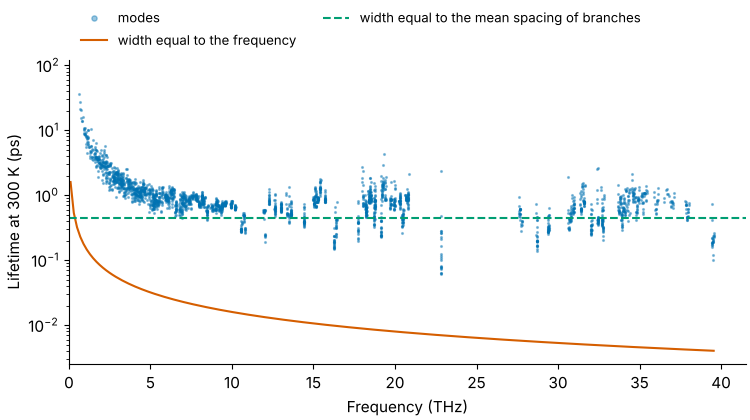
The lifetimes at 300 K of 2,500 modes of S10, picked at random from the mesh's distinct wave vectors. Modes below the dashed line overlap their neighbours, as do some above it where branches crowd. Below the solid line a mode would hardly oscillate, and none of those drawn lies there. The short lifetimes in flat branches from 22.8 THz up are probably artefacts of the rule for isotopes, which fails there.

### The conductivity

Conductivities are in W/(m K). x, y and z are the Cartesian axes in which the conventional cell's unit vectors are a = (1.000, −0.002, −0.003), b = (−0.237, 0.971, 0.015), c = (−0.085, −0.336, 0.938).

| T (K) | xx | yy | zz | yz | xz | xy | Mean as particles | Mean between branches | Mean in total | Width ÷ frequency, capped at 100%, mean by heat capacity |
| --- | --- | --- | --- | --- | --- | --- | --- | --- | --- | --- |
| 50 | 7.783 | 7.417 | 7.184 | 1.916 | −1.425 | −0.521 | 7.444 | 0.017 | 7.461 | 0.3% |
| 100 | 2.841 | 2.712 | 2.572 | 0.709 | −0.502 | −0.215 | 2.639 | 0.069 | 2.708 | 0.8% |
| 150 | 1.801 | 1.722 | 1.613 | 0.451 | −0.308 | −0.142 | 1.594 | 0.118 | 1.712 | 1.3% |
| 200 | 1.375 | 1.318 | 1.225 | 0.344 | −0.228 | −0.110 | 1.149 | 0.157 | 1.306 | 1.7% |
| 300 | 1.012 | 0.974 | 0.898 | 0.250 | −0.156 | −0.081 | 0.745 | 0.216 | 0.961 | 2.4% |
| 400 | 0.858 | 0.830 | 0.762 | 0.208 | −0.122 | −0.068 | 0.556 | 0.261 | 0.817 | 3.0% |
| 500 | 0.778 | 0.754 | 0.692 | 0.183 | −0.102 | −0.060 | 0.445 | 0.296 | 0.741 | 3.6% |
| 600 | 0.731 | 0.710 | 0.652 | 0.167 | −0.089 | −0.054 | 0.372 | 0.325 | 0.698 | 4.2% |
| 750 | 0.690 | 0.671 | 0.619 | 0.150 | −0.075 | −0.048 | 0.299 | 0.361 | 0.660 | 5.2% |
| 900 | 0.667 | 0.651 | 0.602 | 0.139 | −0.066 | −0.042 | 0.250 | 0.390 | 0.640 | 6.1% |

At 300 K the principal values are 0.668, 0.927 and 1.29, and the terms between branches give 22% of the mean. From 300 to 600 K the mean goes as T to the power −0.46, where particles with a classical heat capacity would give −1. The value at 50 K hangs on few modes, and is the least sure.

With the heat capacity C, the mean conductivity gives the diffusivity κ/C, which sets how fast a change of temperature spreads, and the effusivity √(κC), which sets how much heat a surface takes up.

| T (K) | κ (W/(m K)) | C (MJ/(m³ K)) | Diffusivity (mm²/s) | Effusivity (W √s/(m² K)) |
| --- | --- | --- | --- | --- |
| 100 | 2.71 | 0.891 | 3.04 | 1550 |
| 300 | 0.961 | 1.96 | 0.489 | 1370 |
| 600 | 0.698 | 2.58 | 0.271 | 1340 |

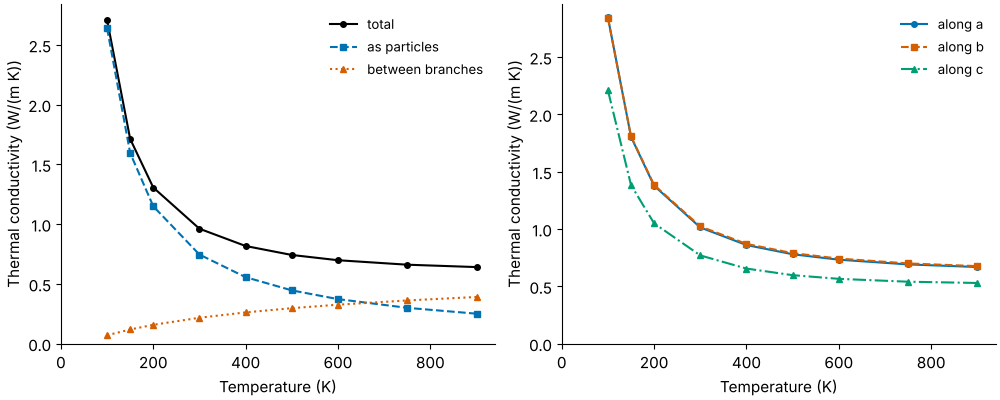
The lattice's thermal conductivity of S10, calculated on a mesh with Lorentzian lines, as the mean over directions with its two parts (left), and in total along the conventional cell's axes (right).

### Which phonons carry it

| Frequency (THz) | Particle conductivity at 300 K (mW/(m K)) |
| --- | --- |
| 0.00 to 1.98 | 636.2 |
| 1.98 to 3.96 | 74.9 |
| 3.96 to 5.94 | 15.3 |
| 5.94 to 7.92 | 10.0 |
| 7.92 to 9.89 | 3.1 |
| 9.89 to 11.87 | 0.3 |
| 11.87 to 13.85 | 0.8 |
| 13.85 to 15.83 | 0.3 |
| 15.83 to 17.81 | 0.0 |
| 17.81 to 19.79 | 0.7 |
| 19.79 to 21.77 | 0.3 |
| 21.77 to 23.75 | 0.0 |
| 23.75 to 25.72 | 0.0 |
| 25.72 to 27.70 | 0.1 |
| 27.70 to 29.68 | 0.1 |
| 29.68 to 31.66 | 0.2 |
| 31.66 to 33.64 | 0.0 |
| 33.64 to 35.62 | 1.5 |
| 35.62 to 37.60 | 1.0 |
| 37.60 to 39.58 | 0.1 |

| Mean free path up to (nm) | Share of the particle conductivity |
| --- | --- |
| 0.24 | 0.9% |
| 0.48 | 2.9% |
| 0.96 | 6.4% |
| 1.9 | 11.7% |
| 3.9 | 18.6% |
| 7.7 | 25.5% |
| 15 | 38.6% |
| 31 | 58.9% |
| 62 | 92.0% |

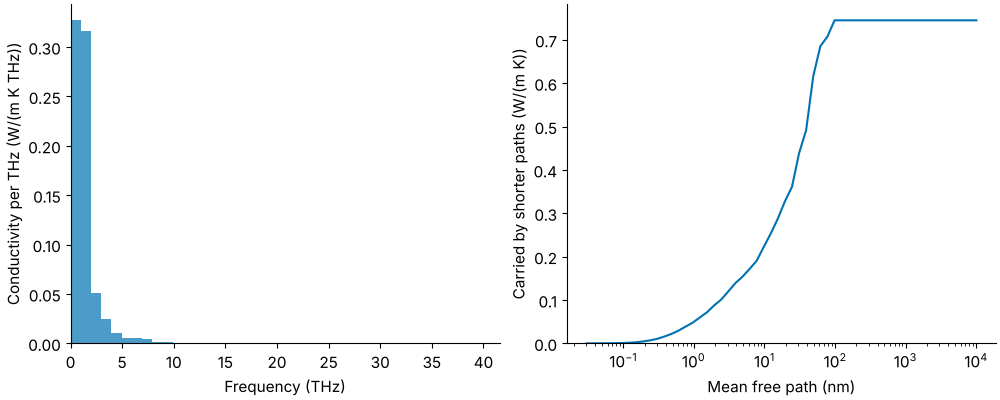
Which phonons of S10 carry the particle part of the conductivity at 300 K, by frequency (left) and accumulated over mean free path (right). Half of it comes from under 1.0 THz, and half from paths shorter than 25 nm.

Walls a distance L apart add a rate of about v/L to each mode. This is the mean conductivity with them, taking the terms between branches as unchanged, beside that of an isotopically pure crystal.

| T (K) | Large crystal | L = 10 nm | L = 30 nm | L = 100 nm | L = 1,000 nm | No isotopes |
| --- | --- | --- | --- | --- | --- | --- |
| 100 | 2.71 | 0.573 | 0.969 | 1.55 | 2.46 | 2.72 |
| 300 | 0.961 | 0.513 | 0.662 | 0.813 | 0.940 | 0.965 |
| 600 | 0.698 | 0.526 | 0.599 | 0.656 | 0.693 | 0.701 |

### Convergence

At 300 K, as means over directions in W/(m K):

| Run | Wave vectors | Range of the constants (Å) | As particles | Between branches | Total |
| --- | --- | --- | --- | --- | --- |
| Main | 125 | 5.03 | 0.745 | 0.216 | 0.961 |
| Coarser mesh | 48 | 5.03 | 0.599 | 0.220 | 0.819 |
| Coarser mesh and shorter range | 48 | 4.13 | 0.599 | 0.223 | 0.822 |

The bar below also uses the test against r²SCAN+rVV10 that was made for the thermal expansion, in which the potential's harmonic forces were 1.01 times DFT's, and its anharmonic ones 1.01 times.

The runs' differences give an error bar on the mean at 300 K. Where the finer mesh gives more, what a mesh misses is taken to go as its spacing. The particle part goes as the harmonic constants to the power 3.5, over the square of the cubic ones, and the coherence roughly as the root of the harmonic ones. Scaling each set to match DFT's forces gives the last two rows.

| Source | Arithmetic | Change (W/(m K)) |
| --- | --- | --- |
| Mesh, carried on to an endless one | (0.961 − 0.819)/(∛(125/48) − 1) | 0.378 |
| Range of the constants | 0.822 − 0.819 | 0.003 |
| The potential against DFT, in the particle part | 0.745 × (1.01²/1.01^3.5 − 1) | −0.011 |
| The potential against DFT, in the coherence | 0.216 × (1/√1.01 − 1) | −0.001 |

The root of the sum of their squares is 0.378 W/(m K).

A finite mesh misses the longest sound waves, and relaxation times treat collisions that keep the crystal momentum as if they resisted the flow. Both tend to make the value too low, and leaving out four-phonon scattering and defects makes it too high.

## The polymorph's values

At 300 K the mean is 1.0 ± 0.4 W/(m K). That bar is the mean's alone, and covers the mesh and the range of the third-order constants, and the potential's difference from DFT. It doesn't cover the harmonic supercell's size, four-phonon scattering, the shift of frequencies with temperature or defects, which may matter more.

At 300 K S10 conducts 1.01, 1.02 and 0.769 W/(m K) along its conventional axes a, b and c. Half of its particle part comes from mean free paths under 25 nm, and grains of 30 nm would bring the mean down to 0.662 W/(m K).

In S10 a coarser mesh changes the value at 300 K by −15%, so it isn't converged to better than that. This is the lattice's part alone. If it is a metal, as in the DFT that relaxed it, the electrons carry heat too and scatter the phonons, and both are left out. The potential has no spins, so magnetic order, its heat capacity and its coupling to the lattice are left out. No separate long-range electric term is added to the phonons, so the splitting of longitudinal from transverse optical modes is missing at Γ and rough near it. The values are for a perfect crystal, and assume that the phase survives at each temperature.


Relaxed in the learned potential, S10 has the same structure as S4, with no atom over 0.01 Å from its counterpart. So these values
  are that one structure's, and can't tell those polymorphs apart.

